# Work function: Na3Li3In3Ga3Cu4C4, polymorph S1

The slabs' levels are VASP's, in r²SCAN+rVV10.

The nominal charges in Na3Li3In3Ga3Cu4C4 are Na +1, Li +1, In +1, Ga +1, Cu +1 and C -4.

## Set-up

The slabs are cut from polymorph S1, as DFT left it. The slabs are those of the surface energies, with the same indices.

As it is calculated here, without spin or U, the crystal is a metal, so it has a work function and no band edges. That is the energy from the Fermi level to the vacuum just outside a face.

## The (001) face

The slab has 60 atoms in 1 repeat of the crystal, and as cut is 15.7 Å thick. No thicker one was run in DFT.

This is VASP's electrostatic energy of an electron, averaged over planes, on the slab's own zero. Each pair is a height above the slab's middle in Å and the energy in eV.

```
−14.77 3.864; −14.27 3.864; −13.77 3.864; −13.27 3.864; −12.77 3.863; −12.27 3.862; −11.77 3.861; −11.27 3.856; −10.77 3.846; −10.27 3.818; −9.77 3.748; −9.27 3.569; −8.77 3.123; −8.27 1.816; −7.77 −0.757; −7.27 −3.624; −6.77 −5.120; −6.27 −2.662; −5.77 −0.819; −5.27 −5.621; −4.77 −10.179; −4.27 −7.193; −3.77 −3.251; −3.27 −4.030; −2.77 −6.505; −2.27 −8.162; −1.77 −6.633; −1.27 −4.267; −0.77 −4.553; −0.27 −6.492; 0.23 −6.206; 0.73 −5.646; 1.23 −3.685; 1.73 0.056; 2.23 0.806; 2.73 0.173; 3.23 0.149; 3.73 −0.761; 4.23 −1.917; 4.73 −2.403; 5.23 −0.784; 5.73 0.147; 6.23 0.769; 6.73 −2.924; 7.23 −5.899; 7.73 −0.376; 8.23 2.182; 8.73 3.549; 9.23 3.836; 9.73 3.916; 10.23 3.938; 10.73 3.945; 11.23 3.947; 11.73 3.948; 12.23 3.949; 12.73 3.949; 13.23 3.949; 13.73 3.949; 14.23 3.950; 14.73 3.950
```

The vacuum level, read 1.5 Å from the cell's edge, is 3.864 eV below the slab and 3.949 above it. It changes by 0.001 eV over the next 0.7 Å inward.

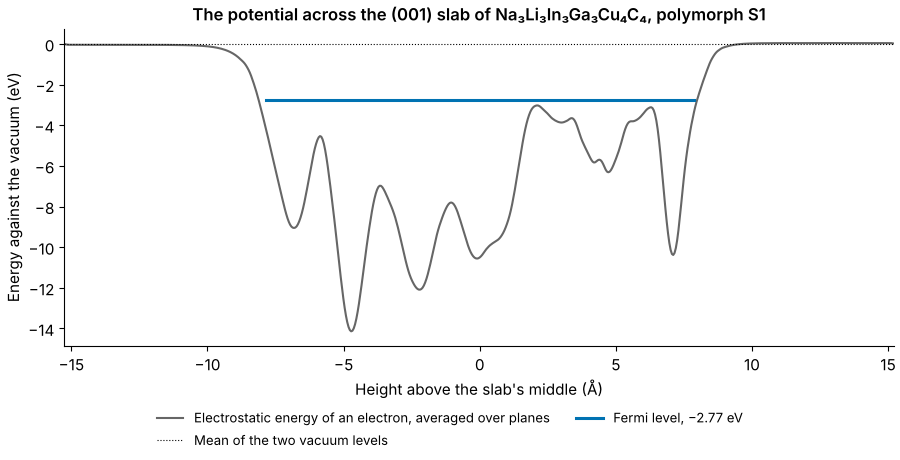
The potential across the (001) slab in r²SCAN+rVV10, with its Fermi level.

At each point of the relaxation the driver returned the mean vacuum level and the Fermi level, in eV.

| Point | Vacuum | Fermi level | Difference |
| --- | --- | --- | --- |
| 1 | 3.936 | 1.073 | 2.863 |
| 2 | 3.907 | 1.133 | 2.774 |

```
 E-fermi :   1.1327     XC(G=0):  -6.3556     alpha+bet : -6.4402
```

The slab's Fermi level is 1.133 eV, so its work function is 2.73 and 2.82 eV below and above.

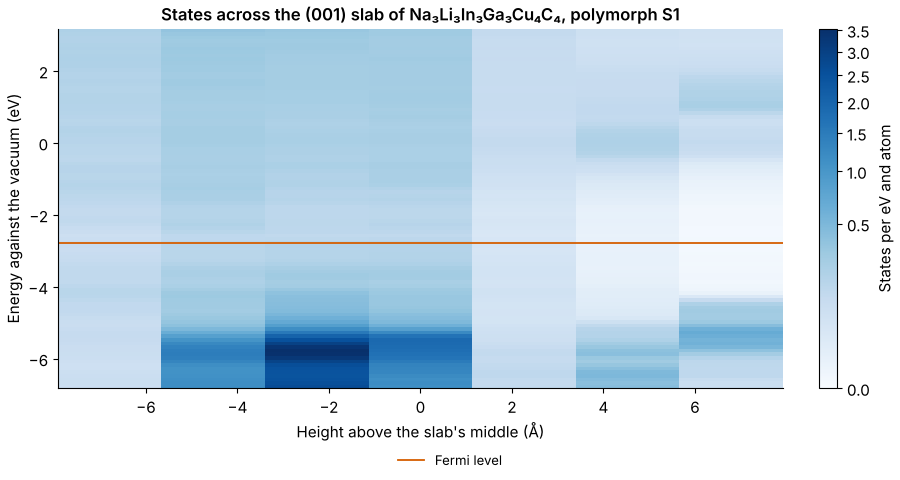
The density of states in slices across the (001) slab in r²SCAN+rVV10, counting only what lies within the atoms' spheres, with each atom shared between its two nearest slices. It comes from a 6×4×1 mesh with each level broadened by a Gaussian of 0.1 eV, so edges are blurred and a wide band can show false dips. The colour scale is stretched at its low end, so that faint states show.

To test the mesh, the starting geometry of (001) is run on 6×4×1 and on 7×5×1. The Fermi level and the planar averages, on each in turn:

```
 E-fermi :   1.0732     XC(G=0):  -6.3308     alpha+bet : -6.4401

−13.77 3.892; −12.27 3.891; −10.77 3.878; −9.27 3.630; −7.77 −0.773; −6.27 −2.596; −4.77 −10.228; −3.27 −4.111; −1.77 −6.701; −0.27 −6.552; 1.23 −3.764; 2.73 0.016; 4.23 −2.017; 5.73 0.238; 7.23 −5.150; 8.73 3.625; 10.23 3.970; 11.73 3.978; 13.23 3.979

 E-fermi :   1.0595     XC(G=0):  -6.3236     alpha+bet : -6.4389

−13.77 3.882; −12.27 3.882; −10.77 3.869; −9.27 3.622; −7.77 −0.784; −6.27 −2.607; −4.77 −10.234; −3.27 −4.111; −1.77 −6.705; −0.27 −6.558; 1.23 −3.769; 2.73 0.009; 4.23 −2.015; 5.73 0.248; 7.23 −5.136; 8.73 3.641; 10.23 3.986; 11.73 3.992; 13.23 3.992
```

The work function is 3.936 − (1.073) = 2.863 eV on the first, and 3.937 − (1.060) = 2.877 on the second.

## Result and limits

In r²SCAN+rVV10 the work function is 2.73 and 2.82 eV on the two sides of (001). On (001) a finer mesh changes it by 0.01 eV. Where a face was relaxed in DFT, its error bar adds that to its last step's change in quadrature, and leaves out the slab's thickness and the functional. The faces are clean and in vacuum. Water, adsorbates or another termination add dipoles, which would move these levels. Spin–orbit coupling is left out.
